# The melt: density, structure, diffusion and viscosity: Tb2H5Cl, polymorph S1

The nominal charges in Tb2H5Cl are Tb +3, H -1 and Cl -1.

Classical molecular dynamics of the melt in a learned interatomic potential, with diffusion from mean squared displacements and viscosity from the Green–Kubo relation. A melt has no memory of a polymorph, so this holds for the composition. The box holds 432 atoms for 41 ps, so the melt cannot part into two liquids or lose a gas as a real one might, and diffusion in so small a box is somewhat too slow. The nuclei are classical, and the potential has no explicit electrons.

A box of 432 atoms was melted at 2263 K and drawn out into a cube. Copies were run at 1.05, 1.2 and 1.35 times 1650 K, from which a slab of polymorph S1 showed signs of melting beside its melt in the runs on the crystal. The melting point may lie well below that. Each settled for 6 ps and was measured for 10 ps at zero pressure, and then ran for 25 ps at its mean volume with a weak thermostat. The time step was 0.8 fs.

A run is left out if it swelled to over 2.5 times the volume of the crystal at rest, as when something boils off, or if its volume drifted steadily by over 6% from the first three tenths of the measured stretch to the last three. So is any run hotter than one that swelled.

| T (K) | Volume over the crystal's | Drift (%) | Kept |
| --- | --- | --- | --- |
| 1730 | 1.43 ± 0.02 | -2.4 | yes |
| 1980 | 1.53 ± 0.03 | 3.2 | yes |
| 2230 | 1.54 ± 0.03 | 0.0 | yes |

At 1980 K the volume still changed by over 3%, so the values there are rough.

## Density and heat capacity

The enthalpy is measured from the crystal at rest, whose volume is 11.91 Å³ per atom. Errors are from five blocks, and are doubled, since a melt's blocks are correlated. The density is 1.66054 × 44.793/V, where 44.793 is the mean atomic mass.

| T set (K) | T found (K) | Enthalpy (meV/atom) | V (Å³/atom) | Density (g/cm³) |
| --- | --- | --- | --- | --- |
| 1730 | 1767 | 706.5 ± 6.2 | 17.06 ± 0.29 | 4.359 ± 0.075 |
| 1980 | 1973 | 809.5 ± 21.6 | 18.17 ± 0.32 | 4.094 ± 0.073 |
| 2230 | 2246 | 900.4 ± 5.3 | 18.35 ± 0.32 | 4.053 ± 0.070 |

A melt that is still settling, or boiling, shows a drift. These are successive tenths of each measured stretch, as the enthalpy and V.

| Tenth | 1730 K | 1980 K | 2230 K |
| --- | --- | --- | --- |
| 1 | 690.9, 17.18 | 786.3, 17.85 | 908.6, 18.15 |
| 2 | 700.2, 17.07 | 784.4, 17.60 | 902.9, 18.10 |
| 3 | 720.2, 17.21 | 793.1, 17.62 | 894.2, 18.18 |
| 4 | 706.6, 17.30 | 787.6, 18.22 | 889.2, 18.43 |
| 5 | 702.9, 17.28 | 785.7, 18.00 | 887.0, 18.18 |
| 6 | 718.8, 17.27 | 820.7, 18.66 | 916.3, 18.95 |
| 7 | 717.8, 17.12 | 841.9, 19.00 | 917.7, 19.11 |
| 8 | 698.9, 17.25 | 840.8, 18.30 | 893.5, 18.55 |
| 9 | 707.2, 16.68 | 832.2, 18.20 | 886.2, 18.27 |
| 10 | 701.5, 16.29 | 822.7, 18.24 | 908.5, 17.61 |

A straight line's slope is Σ (T − T̄) y / Σ (T − T̄)², with the temperatures found, and its error is from the points' errors or their scatter, whichever is larger. With y = ln V the expansion is 16.86/115469 = 146 ± 75 × 10⁻⁶/K, and with y the enthalpy the heat capacity is 46307/115469 = 0.4010 meV/K per atom, or 4.65 ± 0.55 k.

## Structure

g(r) is the density of one element's atoms at a distance r from another's, over their mean density. It was gathered in steps of 0.05 Å, and is printed in steps of 0.1 Å from the first that isn't empty.

At 1730 K:

| r (Å) | H–H | H–Cl | H–Tb | Cl–Cl | Cl–Tb | Tb–Tb |
| --- | --- | --- | --- | --- | --- | --- |
| 0.65 | 0.70 | 0 | 0 | 0 | 0 | 0 |
| 0.75 | 2.81 | 0 | 0 | 0 | 0 | 0 |
| 0.85 | 1.07 | 0 | 0 | 0 | 0 | 0 |
| 0.95 | 0.04 | 0 | 0 | 0 | 0 | 0 |
| 1.05 | 0 | 0 | 0 | 0 | 0 | 0 |
| 1.15 | 0 | 0 | 0 | 0 | 0 | 0 |
| 1.25 | 0.01 | 0 | 0 | 0 | 0 | 0 |
| 1.35 | 0.02 | 0 | 0 | 0 | 0 | 0 |
| 1.45 | 0.05 | 0 | 0 | 0 | 0 | 0 |
| 1.55 | 0.08 | 0 | 0 | 0 | 0 | 0 |
| 1.65 | 0.18 | 0 | 0.01 | 0 | 0 | 0 |
| 1.75 | 0.36 | 0 | 0.16 | 0 | 0 | 0 |
| 1.85 | 0.53 | 0 | 0.81 | 0 | 0 | 0 |
| 1.95 | 0.77 | 0 | 2.22 | 0 | 0 | 0 |
| 2.05 | 1.08 | 0.03 | 3.93 | 0 | 0 | 0 |
| 2.15 | 1.32 | 0.06 | 4.60 | 0 | 0 | 0 |
| 2.25 | 1.54 | 0.12 | 4.26 | 0 | 0.04 | 0 |
| 2.35 | 1.61 | 0.21 | 3.44 | 0 | 0.28 | 0 |
| 2.45 | 1.65 | 0.37 | 2.58 | 0 | 0.93 | 0 |
| 2.55 | 1.60 | 0.56 | 1.81 | 0 | 2.04 | 0 |
| 2.65 | 1.51 | 0.79 | 1.34 | 0.04 | 2.89 | 0 |
| 2.75 | 1.41 | 0.93 | 1.00 | 0.11 | 2.91 | 0 |
| 2.85 | 1.28 | 1.11 | 0.77 | 0.35 | 2.34 | 0.01 |
| 2.95 | 1.17 | 1.21 | 0.60 | 0.61 | 1.92 | 0.03 |
| 3.05 | 1.12 | 1.26 | 0.54 | 0.96 | 1.46 | 0.11 |
| 3.15 | 1.03 | 1.23 | 0.47 | 1.30 | 1.07 | 0.33 |
| 3.25 | 1.02 | 1.17 | 0.49 | 1.59 | 0.77 | 0.69 |
| 3.35 | 1.01 | 1.10 | 0.50 | 2.18 | 0.66 | 1.34 |
| 3.45 | 1.00 | 1.03 | 0.56 | 1.97 | 0.60 | 2.09 |
| 3.55 | 1.03 | 0.99 | 0.59 | 1.99 | 0.52 | 2.52 |
| 3.65 | 1.08 | 0.90 | 0.67 | 1.90 | 0.51 | 3.13 |
| 3.75 | 1.17 | 0.90 | 0.75 | 1.80 | 0.45 | 3.28 |
| 3.85 | 1.22 | 0.86 | 0.86 | 1.65 | 0.45 | 3.16 |
| 3.95 | 1.22 | 0.86 | 0.97 | 1.54 | 0.52 | 2.81 |
| 4.05 | 1.25 | 0.89 | 1.03 | 1.36 | 0.48 | 2.28 |
| 4.15 | 1.23 | 0.86 | 1.14 | 1.28 | 0.59 | 2.02 |
| 4.25 | 1.18 | 0.92 | 1.20 | 1.06 | 0.65 | 1.69 |
| 4.35 | 1.15 | 0.93 | 1.27 | 1.21 | 0.72 | 1.38 |
| 4.45 | 1.09 | 0.99 | 1.24 | 1.13 | 0.76 | 1.11 |
| 4.55 | 1.04 | 1.01 | 1.24 | 1.10 | 0.80 | 0.93 |
| 4.65 | 1.00 | 1.04 | 1.22 | 0.93 | 0.90 | 0.81 |
| 4.75 | 0.97 | 1.04 | 1.19 | 0.98 | 0.93 | 0.72 |
| 4.85 | 0.96 | 1.02 | 1.12 | 0.99 | 1.00 | 0.63 |
| 4.95 | 0.95 | 1.00 | 1.12 | 1.00 | 1.03 | 0.57 |
| 5.05 | 0.96 | 0.93 | 1.12 | 0.98 | 1.08 | 0.61 |
| 5.15 | 0.93 | 0.94 | 1.11 | 1.04 | 1.08 | 0.53 |
| 5.25 | 0.95 | 0.91 | 1.13 | 0.95 | 1.09 | 0.58 |
| 5.35 | 0.95 | 0.88 | 1.16 | 0.92 | 1.04 | 0.59 |
| 5.45 | 0.96 | 0.88 | 1.17 | 0.87 | 1.05 | 0.64 |
| 5.55 | 1.01 | 0.91 | 1.21 | 0.83 | 1.03 | 0.67 |
| 5.65 | 1.01 | 0.89 | 1.21 | 0.93 | 1.06 | 0.72 |
| 5.75 | 1.03 | 0.89 | 1.19 | 0.90 | 1.02 | 0.77 |
| 5.85 | 1.05 | 0.91 | 1.21 | 0.91 | 1.04 | 0.89 |
| 5.95 | 1.06 | 0.96 | 1.16 | 0.93 | 1.02 | 0.94 |

At 1980 K:

| r (Å) | H–H | H–Cl | H–Tb | Cl–Cl | Cl–Tb | Tb–Tb |
| --- | --- | --- | --- | --- | --- | --- |
| 0.55 | 0.02 | 0 | 0 | 0 | 0 | 0 |
| 0.65 | 1.33 | 0 | 0 | 0 | 0 | 0 |
| 0.75 | 3.19 | 0 | 0 | 0 | 0 | 0 |
| 0.85 | 1.57 | 0 | 0 | 0 | 0 | 0 |
| 0.95 | 0.25 | 0 | 0 | 0 | 0 | 0 |
| 1.05 | 0.02 | 0 | 0 | 0 | 0 | 0 |
| 1.15 | 0.01 | 0 | 0 | 0 | 0 | 0 |
| 1.25 | 0.02 | 0 | 0 | 0 | 0 | 0 |
| 1.35 | 0.04 | 0 | 0 | 0 | 0 | 0 |
| 1.45 | 0.07 | 0 | 0 | 0 | 0 | 0 |
| 1.55 | 0.12 | 0 | 0 | 0 | 0 | 0 |
| 1.65 | 0.21 | 0 | 0.03 | 0 | 0 | 0 |
| 1.75 | 0.38 | 0 | 0.23 | 0 | 0 | 0 |
| 1.85 | 0.55 | 0 | 0.97 | 0 | 0 | 0 |
| 1.95 | 0.75 | 0 | 2.44 | 0 | 0 | 0 |
| 2.05 | 0.99 | 0.04 | 3.84 | 0 | 0 | 0 |
| 2.15 | 1.20 | 0.09 | 4.26 | 0 | 0.01 | 0 |
| 2.25 | 1.33 | 0.15 | 3.96 | 0 | 0.04 | 0 |
| 2.35 | 1.46 | 0.29 | 3.26 | 0 | 0.38 | 0 |
| 2.45 | 1.53 | 0.47 | 2.53 | 0.01 | 1.15 | 0 |
| 2.55 | 1.48 | 0.59 | 1.84 | 0.01 | 2.24 | 0 |
| 2.65 | 1.44 | 0.72 | 1.39 | 0.03 | 2.85 | 0 |
| 2.75 | 1.42 | 0.99 | 1.02 | 0.23 | 2.89 | 0.01 |
| 2.85 | 1.28 | 1.12 | 0.82 | 0.48 | 2.38 | 0.03 |
| 2.95 | 1.17 | 1.20 | 0.69 | 0.66 | 1.93 | 0.06 |
| 3.05 | 1.13 | 1.19 | 0.61 | 1.05 | 1.41 | 0.18 |
| 3.15 | 1.09 | 1.22 | 0.58 | 1.51 | 1.15 | 0.47 |
| 3.25 | 1.04 | 1.16 | 0.55 | 1.64 | 0.92 | 0.83 |
| 3.35 | 1.05 | 1.12 | 0.55 | 1.74 | 0.68 | 1.46 |
| 3.45 | 1.05 | 1.09 | 0.57 | 1.83 | 0.64 | 2.13 |
| 3.55 | 1.06 | 1.02 | 0.62 | 1.89 | 0.56 | 2.70 |
| 3.65 | 1.10 | 0.97 | 0.70 | 1.71 | 0.51 | 2.95 |
| 3.75 | 1.14 | 0.95 | 0.75 | 1.55 | 0.49 | 3.13 |
| 3.85 | 1.16 | 0.90 | 0.84 | 1.47 | 0.51 | 3.04 |
| 3.95 | 1.16 | 0.89 | 0.94 | 1.41 | 0.52 | 2.81 |
| 4.05 | 1.20 | 0.92 | 1.00 | 1.30 | 0.56 | 2.32 |
| 4.15 | 1.16 | 0.96 | 1.09 | 1.19 | 0.61 | 2.02 |
| 4.25 | 1.16 | 0.91 | 1.16 | 1.24 | 0.63 | 1.70 |
| 4.35 | 1.12 | 0.97 | 1.22 | 1.13 | 0.73 | 1.49 |
| 4.45 | 1.09 | 0.98 | 1.23 | 1.12 | 0.78 | 1.22 |
| 4.55 | 1.07 | 1.00 | 1.21 | 1.06 | 0.87 | 1.04 |
| 4.65 | 1.01 | 1.02 | 1.22 | 1.03 | 0.88 | 0.94 |
| 4.75 | 1.00 | 1.05 | 1.19 | 1.01 | 0.97 | 0.81 |
| 4.85 | 0.98 | 1.05 | 1.19 | 1.01 | 0.98 | 0.75 |
| 4.95 | 0.96 | 1.01 | 1.15 | 0.93 | 1.01 | 0.67 |
| 5.05 | 0.95 | 0.96 | 1.17 | 0.91 | 1.06 | 0.68 |
| 5.15 | 0.96 | 0.94 | 1.16 | 0.95 | 1.04 | 0.68 |
| 5.25 | 0.96 | 0.93 | 1.15 | 1.01 | 1.12 | 0.65 |
| 5.35 | 0.95 | 0.92 | 1.18 | 0.96 | 1.01 | 0.68 |
| 5.45 | 0.98 | 0.93 | 1.19 | 0.93 | 1.06 | 0.69 |
| 5.55 | 1.00 | 0.89 | 1.19 | 0.89 | 1.04 | 0.72 |
| 5.65 | 1.02 | 0.88 | 1.20 | 0.90 | 1.01 | 0.75 |
| 5.75 | 1.03 | 0.91 | 1.19 | 0.87 | 1.04 | 0.84 |
| 5.85 | 1.02 | 0.92 | 1.16 | 0.86 | 1.04 | 0.88 |
| 5.95 | 1.06 | 0.94 | 1.15 | 0.82 | 1.08 | 0.99 |

At 2230 K:

| r (Å) | H–H | H–Cl | H–Tb | Cl–Cl | Cl–Tb | Tb–Tb |
| --- | --- | --- | --- | --- | --- | --- |
| 0.55 | 0.08 | 0 | 0 | 0 | 0 | 0 |
| 0.65 | 1.23 | 0 | 0 | 0 | 0 | 0 |
| 0.75 | 3.34 | 0 | 0 | 0 | 0 | 0 |
| 0.85 | 1.30 | 0 | 0 | 0 | 0 | 0 |
| 0.95 | 0.36 | 0 | 0 | 0 | 0 | 0 |
| 1.05 | 0.06 | 0 | 0 | 0 | 0 | 0 |
| 1.15 | 0.01 | 0 | 0 | 0 | 0 | 0 |
| 1.25 | 0.03 | 0 | 0 | 0 | 0 | 0 |
| 1.35 | 0.04 | 0 | 0 | 0 | 0 | 0 |
| 1.45 | 0.11 | 0 | 0 | 0 | 0 | 0 |
| 1.55 | 0.16 | 0 | 0 | 0 | 0 | 0 |
| 1.65 | 0.28 | 0 | 0.05 | 0 | 0 | 0 |
| 1.75 | 0.41 | 0 | 0.33 | 0 | 0 | 0 |
| 1.85 | 0.57 | 0.01 | 1.21 | 0 | 0 | 0 |
| 1.95 | 0.75 | 0.01 | 2.52 | 0 | 0 | 0 |
| 2.05 | 0.97 | 0.04 | 3.64 | 0 | 0 | 0 |
| 2.15 | 1.15 | 0.11 | 4.08 | 0 | 0 | 0 |
| 2.25 | 1.32 | 0.18 | 3.81 | 0 | 0.07 | 0 |
| 2.35 | 1.35 | 0.35 | 3.07 | 0 | 0.45 | 0 |
| 2.45 | 1.41 | 0.49 | 2.36 | 0 | 1.30 | 0 |
| 2.55 | 1.45 | 0.68 | 1.79 | 0.02 | 2.25 | 0 |
| 2.65 | 1.35 | 0.86 | 1.36 | 0.04 | 2.71 | 0 |
| 2.75 | 1.34 | 0.97 | 1.04 | 0.27 | 2.62 | 0.01 |
| 2.85 | 1.23 | 1.14 | 0.83 | 0.41 | 2.28 | 0.04 |
| 2.95 | 1.17 | 1.18 | 0.72 | 0.65 | 1.93 | 0.10 |
| 3.05 | 1.11 | 1.26 | 0.65 | 1.09 | 1.45 | 0.24 |
| 3.15 | 1.09 | 1.22 | 0.58 | 1.12 | 1.18 | 0.49 |
| 3.25 | 1.07 | 1.21 | 0.57 | 1.62 | 0.98 | 0.93 |
| 3.35 | 1.05 | 1.14 | 0.58 | 1.73 | 0.77 | 1.42 |
| 3.45 | 1.09 | 1.07 | 0.60 | 1.64 | 0.70 | 1.91 |
| 3.55 | 1.07 | 1.04 | 0.65 | 1.63 | 0.63 | 2.34 |
| 3.65 | 1.08 | 0.97 | 0.71 | 1.61 | 0.62 | 2.78 |
| 3.75 | 1.09 | 1.00 | 0.78 | 1.39 | 0.53 | 2.82 |
| 3.85 | 1.12 | 0.95 | 0.83 | 1.58 | 0.57 | 2.77 |
| 3.95 | 1.14 | 1.01 | 0.92 | 1.37 | 0.58 | 2.49 |
| 4.05 | 1.15 | 0.97 | 0.98 | 1.31 | 0.68 | 2.34 |
| 4.15 | 1.13 | 0.94 | 1.03 | 1.18 | 0.66 | 1.98 |
| 4.25 | 1.11 | 1.00 | 1.12 | 1.25 | 0.68 | 1.78 |
| 4.35 | 1.09 | 0.99 | 1.14 | 1.06 | 0.77 | 1.47 |
| 4.45 | 1.08 | 0.99 | 1.16 | 1.15 | 0.80 | 1.17 |
| 4.55 | 1.04 | 1.05 | 1.17 | 0.99 | 0.85 | 1.10 |
| 4.65 | 0.98 | 1.05 | 1.17 | 1.00 | 0.88 | 0.95 |
| 4.75 | 0.99 | 1.01 | 1.18 | 0.96 | 0.97 | 0.87 |
| 4.85 | 0.94 | 1.04 | 1.16 | 0.99 | 0.99 | 0.83 |
| 4.95 | 0.95 | 1.01 | 1.15 | 0.82 | 1.01 | 0.77 |
| 5.05 | 0.95 | 0.96 | 1.12 | 0.90 | 1.05 | 0.73 |
| 5.15 | 0.96 | 0.95 | 1.14 | 1.04 | 1.04 | 0.67 |
| 5.25 | 0.95 | 0.96 | 1.16 | 0.98 | 1.07 | 0.67 |
| 5.35 | 0.96 | 0.93 | 1.15 | 0.95 | 1.06 | 0.70 |
| 5.45 | 0.99 | 0.93 | 1.17 | 0.89 | 1.04 | 0.68 |
| 5.55 | 0.99 | 0.94 | 1.18 | 0.87 | 1.06 | 0.72 |
| 5.65 | 0.99 | 0.91 | 1.18 | 0.90 | 1.04 | 0.81 |
| 5.75 | 1.02 | 0.95 | 1.15 | 0.91 | 1.05 | 0.83 |
| 5.85 | 1.03 | 0.98 | 1.16 | 0.86 | 1.06 | 0.89 |
| 5.95 | 1.03 | 0.96 | 1.13 | 0.89 | 1.06 | 0.94 |

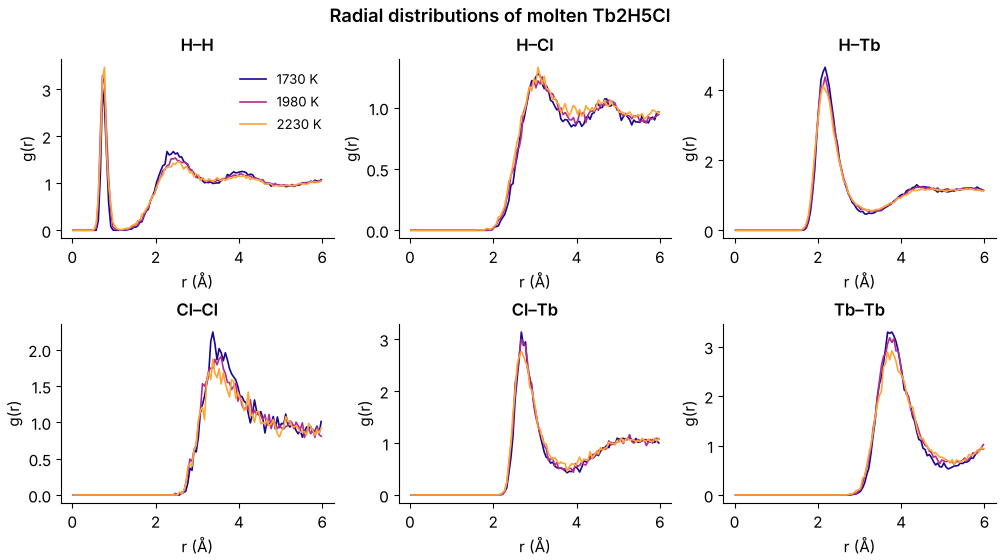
The radial distribution of each pair of elements in molten Tb2H5Cl, at 1730, 1980 and 2230 K.

The number of neighbours is the integral of 4πr²ρ g(r) out to the minimum after the first peak, on the finer steps. A peak under 0.8 doesn't count, and a pair is left out unless g(r), smoothed, then falls to under 1 and under 0.6 of the peak within the range gathered.

| T (K) | Pair | Peak (Å) | Height | Minimum (Å) | Of the second round the first | Of the first round the second |
| --- | --- | --- | --- | --- | --- | --- |
| 1730 | H–H | 0.73 | 3.0 | 1.10 | 0.12 | 0.12 |
| 1980 | H–H | 0.73 | 3.3 | 1.20 | 0.16 | 0.16 |
| 2230 | H–H | 0.78 | 3.5 | 1.20 | 0.16 | 0.16 |
| 1730 | H–Tb | 2.18 | 4.7 | 3.25 | 2.91 | 7.27 |
| 1980 | H–Tb | 2.18 | 4.4 | 3.35 | 2.85 | 7.13 |
| 2230 | H–Tb | 2.12 | 4.1 | 3.30 | 2.73 | 6.81 |
| 1730 | Cl–Cl | 3.38 | 2.2 | 5.55 | 5.38 | 5.38 |
| 1980 | Cl–Cl | 3.58 | 1.9 | 5.85 | 5.69 | 5.69 |
| 2230 | Cl–Cl | 3.38 | 1.9 | 5.00 | 3.50 | 3.50 |
| 1730 | Cl–Tb | 2.68 | 3.1 | 3.80 | 3.04 | 1.52 |
| 1980 | Cl–Tb | 2.68 | 3.0 | 3.85 | 3.04 | 1.52 |
| 2230 | Cl–Tb | 2.68 | 2.8 | 3.80 | 3.01 | 1.50 |
| 1730 | Tb–Tb | 3.78 | 3.3 | 5.20 | 9.66 | 9.66 |
| 1980 | Tb–Tb | 3.73 | 3.2 | 5.30 | 9.80 | 9.80 |
| 2230 | Tb–Tb | 3.78 | 2.9 | 5.30 | 9.50 | 9.50 |

The same integral, out to about a covalent bond's length, shows bonds between elements that were given negative nominal charges, which those charges don't allow for. The crystal's are counted for as many atoms. All runs began from one melt, so any beyond the crystal's may have formed while that was made.

| T (K) | Pair | Within (Å) | Bonds in the box |
| --- | --- | --- | --- |
| crystal at rest | H–H | 0.90 | 0.0 |
| 1730 | H–H | 0.90 | 16.4 |
| 1980 | H–H | 0.90 | 20.5 |
| 2230 | H–H | 0.90 | 19.5 |

## Diffusion

The mean squared displacement of H, in Å²:

| Time (ps) | 1730 K | 1980 K | 2230 K |
| --- | --- | --- | --- |
| 0.1 | 2.88 | 4.52 | 5.06 |
| 0.2 | 5.39 | 8.76 | 9.70 |
| 0.3 | 7.53 | 12.23 | 13.72 |
| 0.5 | 11.26 | 18.03 | 21.00 |
| 0.7 | 14.67 | 22.95 | 27.65 |
| 1.1 | 20.82 | 31.99 | 40.42 |
| 1.7 | 29.13 | 44.88 | 58.71 |
| 2.5 | 39.53 | 60.87 | 82.58 |
| 3.8 | 55.97 | 87.45 | 120.78 |
| 5.0 | 69.08 | 111.26 | 154.98 |
| 6.2 | 83.14 | 134.69 | 192.19 |
| 7.5 | 98.12 | 160.53 | 228.59 |
| 8.8 | 113.21 | 185.34 | 270.19 |
| 10.0 | 125.06 | 208.99 | 305.66 |

The mean squared displacement of Cl, in Å²:

| Time (ps) | 1730 K | 1980 K | 2230 K |
| --- | --- | --- | --- |
| 0.1 | 0.70 | 0.82 | 0.95 |
| 0.2 | 1.47 | 1.83 | 2.17 |
| 0.3 | 2.20 | 2.81 | 3.40 |
| 0.5 | 3.44 | 4.50 | 5.66 |
| 0.7 | 4.61 | 6.10 | 7.85 |
| 1.1 | 6.92 | 9.18 | 12.16 |
| 1.7 | 10.31 | 13.62 | 18.42 |
| 2.5 | 14.46 | 19.41 | 26.69 |
| 3.8 | 20.66 | 28.52 | 39.27 |
| 5.0 | 25.94 | 37.08 | 50.34 |
| 6.2 | 31.38 | 45.47 | 62.11 |
| 7.5 | 36.89 | 55.12 | 74.65 |
| 8.8 | 43.34 | 64.89 | 87.80 |
| 10.0 | 47.76 | 73.27 | 99.26 |

The mean squared displacement of Tb, in Å²:

| Time (ps) | 1730 K | 1980 K | 2230 K |
| --- | --- | --- | --- |
| 0.1 | 0.22 | 0.25 | 0.29 |
| 0.2 | 0.57 | 0.69 | 0.81 |
| 0.3 | 0.85 | 1.06 | 1.29 |
| 0.5 | 1.31 | 1.70 | 2.18 |
| 0.7 | 1.72 | 2.32 | 3.07 |
| 1.1 | 2.51 | 3.54 | 4.87 |
| 1.7 | 3.68 | 5.29 | 7.53 |
| 2.5 | 5.23 | 7.49 | 11.04 |
| 3.8 | 7.81 | 11.11 | 16.38 |
| 5.0 | 10.23 | 14.30 | 21.02 |
| 6.2 | 12.79 | 17.30 | 25.46 |
| 7.5 | 15.49 | 20.76 | 30.60 |
| 8.8 | 18.23 | 24.24 | 35.36 |
| 10.0 | 20.39 | 27.47 | 39.91 |

D is a sixth of the slope between a tenth and four tenths of the run, with an error from resampling the atoms. The table has it in 10⁻⁵ cm²/s, which is a tenth of an Å²/ps.

| Element | 1730 K | 1980 K | 2230 K |
| --- | --- | --- | --- |
| H | 19.05 ± 1.05 | 32.83 ± 1.83 | 49.60 ± 3.62 |
| Cl | 7.44 ± 0.60 | 12.02 ± 0.87 | 16.15 ± 1.64 |
| Tb | 3.41 ± 0.21 | 4.41 ± 0.33 | 6.39 ± 0.35 |

## Viscosity

The viscosity is V/kT times the integral of a shear stress's correlation with itself. Five independent shear stresses were followed, each in two halves of the run, and the error is the standard error of those ten. The table has the integral in mPa s against its upper limit.

| Limit (ps) | 1730 K | 1980 K | 2230 K |
| --- | --- | --- | --- |
| 0.2 | 1.36 ± 0.09 | 1.10 ± 0.06 | 0.97 ± 0.04 |
| 0.4 | 1.62 ± 0.14 | 1.17 ± 0.08 | 1.02 ± 0.08 |
| 0.6 | 1.63 ± 0.15 | 1.10 ± 0.12 | 0.96 ± 0.09 |
| 0.8 | 1.51 ± 0.17 | 1.06 ± 0.16 | 0.95 ± 0.09 |
| 1.0 | 1.59 ± 0.20 | 1.11 ± 0.18 | 0.87 ± 0.12 |
| 1.2 | 1.69 ± 0.24 | 1.09 ± 0.20 | 0.80 ± 0.13 |
| 1.4 | 1.67 ± 0.26 | 1.11 ± 0.23 | 0.84 ± 0.16 |
| 1.6 | 1.55 ± 0.30 | 1.12 ± 0.24 | 0.84 ± 0.16 |
| 1.8 | 1.40 ± 0.36 | 1.24 ± 0.27 | 0.81 ± 0.18 |
| 2.0 | 1.35 ± 0.40 | 1.36 ± 0.32 | 0.75 ± 0.21 |
| 2.2 | 1.33 ± 0.41 | 1.36 ± 0.37 | 0.69 ± 0.22 |
| 2.4 | 1.24 ± 0.36 | 1.27 ± 0.40 | 0.69 ± 0.25 |
| 2.6 | 1.26 ± 0.32 | 1.13 ± 0.43 | 0.72 ± 0.22 |
| 2.8 | 1.47 ± 0.27 | 1.16 ± 0.44 | 0.80 ± 0.20 |
| 3.0 | 1.43 ± 0.27 | 1.18 ± 0.47 | 0.91 ± 0.20 |
| 3.2 | 1.39 ± 0.29 | 1.30 ± 0.49 | 0.97 ± 0.18 |
| 3.4 | 1.31 ± 0.31 | 1.46 ± 0.55 | 0.98 ± 0.18 |
| 3.6 | 1.12 ± 0.37 | 1.50 ± 0.59 | 0.91 ± 0.19 |
| 3.8 | 0.95 ± 0.41 | 1.46 ± 0.61 | 0.83 ± 0.24 |
| 4.0 | 0.98 ± 0.43 | 1.56 ± 0.62 | 0.80 ± 0.28 |

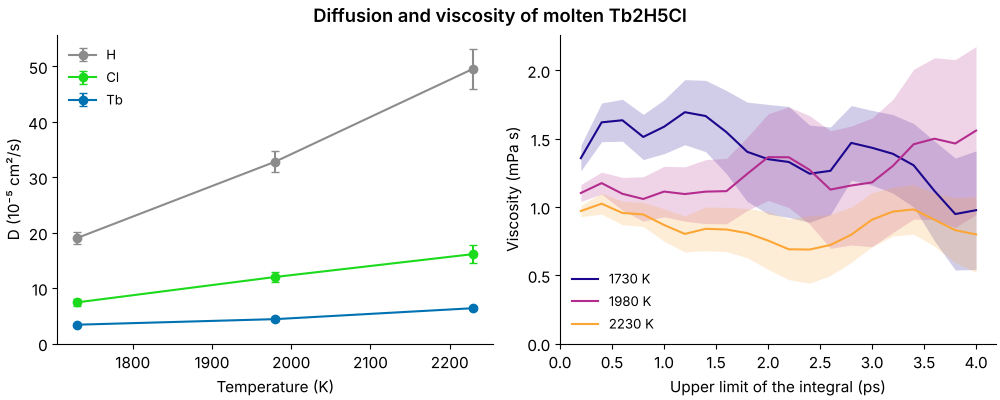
Each element's diffusion coefficient in molten Tb2H5Cl against temperature (left), and the Green–Kubo integral of its shear stress with its standard error (right). Its noise grows with the limit, so a viscosity is read from the first stretch that rises by under 15%, if there is one, and leaves out any later drift.

Noise grows with the limit, so the value taken is the mean over the first stretch, from 0.6, 1, 1.4 or 2 ps to twice that, in which the integral rises by under 15%. Half that stretch's change is added to its error in quadrature. Failing such a stretch the last is used, and gives only a lower limit if the rise is larger than the error. At 1730 K it is 1.61 ± 0.19 mPa s, from 0.6 to 1.2 ps. At 1980 K it is 1.09 ± 0.17 mPa s, from 0.6 to 1.2 ps. At 2230 K it is 0.89 ± 0.13 mPa s, from 0.6 to 1.2 ps.
